# Isotope shifts of the vibrations: Be3V3Cu2IO12, polymorph S1

The nominal charges in Be3V3Cu2IO12 are Be +2, V +5, Cu +2, I -1 and O -2.

The modes are from r²SCAN+rVV10 with a Hubbard U of 3.54 eV on Cu, in our DFT code. The log of the vibrations tells of the spins and the U.

Changing an isotope changes the masses and leaves the force constants alone, so the shifts show which atoms each line belongs to. The dynamical matrix was built again from the force constants that were calculated for the vibrations at Γ, with each of the elements below in turn given another mass, and modes were paired by the overlap of their eigenvectors. A star marks a pair whose squared overlap is under 0.7, where the new mass mixes neighbouring modes and the shift means little. The masses are physical constants.

| Element | Usual mass (amu) | Substituted mass (amu) |
| --- | --- | --- |
| O | 15.999 | 17.999 |
| Cu | 63.546 | 64.928 |

| cm⁻¹ | Symmetry | O's share (%), and shift with ¹⁸O (cm⁻¹) | Cu's share (%), and shift with ⁶⁵Cu (cm⁻¹) |
| --- | --- | --- | --- |
| 65.2 | E | 14, -0.63 | 11, -0.08 |
| 74.7 | E | 39, -1.72 | 16, -0.13 |
| 76.1 | B | 7, -0.41 | 13, -0.11 |
| 83.5 | A | 19, -0.97 | 14, -0.13 |
| 89.5 | B | 82, -4.18 | 5, -0.05 |
| 91.5 | E | 46, -2.57 | 20, -0.20 |
| 93.0 | A | 81, -4.41 | 8, -0.08 |
| 114.2 | E | 35, -2.55 | 39, -0.48 |
| 120.7 | E | 42, -2.83 | 21, -0.27 |
| 121.4 | B | 21, -1.81 | 73, -0.96 |
| 130.4 | A | 24, -2.06 | 57, -0.82 |
| 133.3 | E | 46, -3.52 | 23, -0.32 |
| 133.9 | A | 43, -3.27 | 11, -0.14 |
| 138.4 | B | 57, -4.30 | 20, -0.29 |
| 154.8 | E | 54, -5.02 | 9, -0.16 |
| 155.8 | A | 32, -3.05 | 40, -0.67 |
| 173.5 | B | 18, -1.93 | 69, -1.29 |
| 186.2 | E | 42, -4.87 | 31, -0.63 |
| 192.7 | A | 43, -5.11 | 39, -0.81 |
| 193.7 | B | 39, -4.86 | 22, -0.50 |
| 193.8 | E | 66, -7.39 | 6, -0.11 |
| 200.9 | A | 78, -9.23 | 15, -0.33 |
| 208.8 | E | 39, -4.91 | 33, -0.75 |
| 211.4 | B | 20, -2.56 | 48, -1.06 |
| 215.3 | B | 74, -9.32 | 1, -0.02 |
| 227.6 | B | 48, -6.34 | 13, -0.30 |
| 228.4 | A | 28, -3.83 | 34, -0.84 |
| 228.9 | E | 74, -9.71 | 12, -0.30 |
| 242.1 | A | 70, -9.89 | 20, -0.50 |
| 244.6 | B | 77, -10.92 | 1, -0.01 |
| 253.7 | E | 65, -9.56 | 15, -0.40 |
| 268.4 | A | 61, -8.95 | 14, -0.39 |
| 275.8 | B | 66, -10.99 | 0, 0.00 |
| 285.2 | E | 85, -13.91 | 5, -0.16 |
| 291.0 | B | 76, -12.60 | 9, -0.27 |
| 293.8 | A | 68, -11.42 | 12, -0.36 |
| 304.5 | E | 74, -12.81 | 8, -0.24 |
| 324.1 | E | 61, -11.54 | 12, -0.43 |
| 331.6 | E | 70, -13.17 | 6, -0.19 |
| 341.8 | A | 80, -15.78 | 0, -0.02 |
| 344.4 | B | 74, -15.04 | 1, -0.04 |
| 348.3 | B | 77, -14.71 | 9, -0.33 |
| 361.3 | E | 77, -15.97 | 1, -0.05 |
| 365.5 | A | 83, -17.52 | 2, -0.09 |
| 377.5 | A | 97, -20.84 | 1, -0.03 |
| 378.4 | B | 96, -20.91 | 2, -0.06 |
| 386.7 | B | 95, -20.98 | 1, -0.03 |
| 390.9 | E | 81, -18.31 | 0, -0.02 |
| 399.2 | A | 79, -18.29 | 4, -0.19 |
| 410.5 | E | 70, -16.50 | 2, -0.09 |
| 411.1 | B | 72, -17.14 | 9, -0.40 |
| 414.4 | A | 87, -20.65 | 1, -0.05 |
| 428.5 | E | 80, -19.65 | 7, -0.31 |
| 430.1 | A | 89, -21.85 | 1, -0.04 |
| 437.2 | B | 88, -21.99 | 3, -0.14 |
| 457.4 | B | 81, -21.39 | 1, -0.04 |
| 460.8 | E | 70, -18.60 | 1, -0.05 |
| 478.4 | A | 84, -23.07 | 4, -0.18 |
| 497.7 | A | 86, -24.79 | 2, -0.09 |
| 500.3 | B | 83, -23.81 | 1, -0.03 |
| 619.9 | E | 18, -6.58 | 0, -0.01 |
| 631.2 | A | 23, -9.07 | 0, -0.01 |
| 633.8 | B | 26, -10.53 | 0, -0.01 |
| 636.5 | E | 27, -10.05 | 0, -0.01 |
| 666.9 | B | 31, -16.17* | 0, -0.01 |
| 673.9 | B | 41, -12.84* | 0, 0.00 |
| 681.4 | A | 25, -12.33 | 0, 0.00 |
| 682.2 | A | 25, -10.90* | 0, -0.01 |
| 683.1 | E | 37, -16.62 | 0, 0.00 |
| 690.0 | E | 28, -11.19 | 0, 0.00 |
| 712.8 | A | 59, -20.79 | 0, -0.01 |
| 722.0 | A | 15, -6.15 | 0, -0.01 |
| 727.6 | B | 15, -6.23 | 0, -0.01 |
| 736.7 | E | 62, -24.67 | 0, 0.00 |
| 755.5 | E | 46, -20.94 | 0, -0.01 |
| 784.9 | A | 61, -25.75 | 0, -0.01 |
| 789.4 | E | 35, -14.28 | 0, -0.02 |
| 791.9 | B | 54, -23.40 | 0, -0.01 |
| 844.7 | E | 65, -29.74 | 0, -0.01 |
| 855.9 | A | 80, -38.97 | 0, -0.01 |
| 872.4 | B | 68, -34.10 | 0, -0.02 |
| 882.9 | B | 75, -35.82 | 0, -0.02 |
| 893.6 | E | 67, -33.19 | 0, 0.00 |
| 903.4 | A | 78, -39.72 | 0, 0.00 |
| 907.8 | B | 76, -38.55 | 0, 0.00 |
| 960.5 | A | 87, -47.50 | 0, -0.01 |
| 982.9 | E | 77, -42.12 | 0, -0.01 |
| 987.2 | B | 78, -43.02 | 0, -0.01 |
| 1029.4 | A | 83, -48.50 | 0, -0.02 |
| 1031.2 | E | 79, -45.79 | 0, -0.01 |
| 1032.5 | B | 84, -49.06 | 0, -0.01 |

For a small change of mass, or a mode that the element dominates, and unless the mode mixes with a near one of its own symmetry, a shift is close to ω[√(1 − s(1 − m/m′)) − 1], where m and m′ are the two masses and s is the element's share of the kinetic energy. That is exact for a diatomic molecule, and for any mode to first order in the change of mass. For the mode at 1032 cm⁻¹ (B) with ¹⁸O that is 1032.5 × [√(1 − 0.841 × 0.1111) − 1] = -49.41 cm⁻¹, against -49.06 from the whole matrix. The shifts are harmonic, and leave out the change of volume and the disorder of a mixture of isotopes.

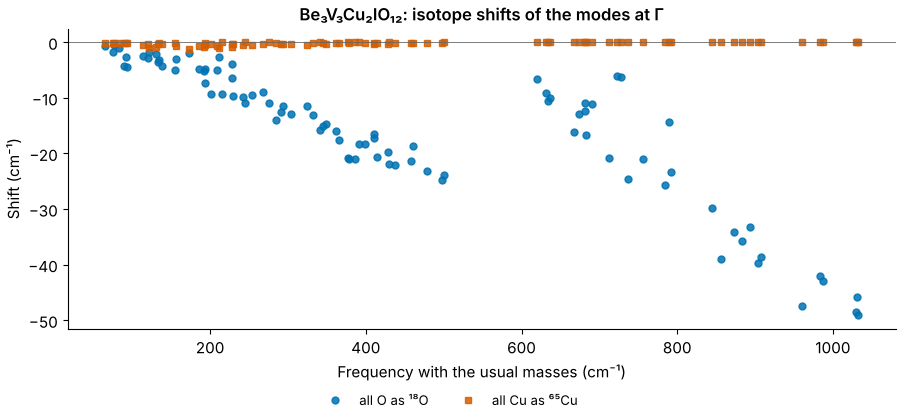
How far each real mode at Γ of polymorph S1 of Be3V3Cu2IO12 moves when all atoms of one element are given another isotope's mass.
